# Local structure and the atoms' vibrations: Mn2NiHgO6, polymorph S2

The nominal charges in Mn2NiHgO6 are Mn +4, Ni +2, Hg +2 and O -2.

The phonons here are calculated in the learned interatomic potential that was used for the structure search.

Total scattering and X-ray absorption fine structure see distances between atoms, blurred by vibration. Neighbours tend to move together, so the blur is less than their separate motions would give. For two atoms joined by the unit vector d, the mean square relative displacement is σ² = d·U₁·d + d·U₂·d − 2⟨(d·u₁)(d·u₂)⟩, where U is an atom's own mean square displacement and the last term is summed over all the phonons with their phases.

## Polymorph S2

The phonons are the learned potential's, from a supercell of 3360 atoms and a mesh of 12×12×2 wave vectors. Distances are those of its static structure, with no thermal expansion.

### Near contacts

Each row is a set of contacts that symmetry makes equal, in the first shell of its two elements. Two elements are listed if their shortest distance is within 1.25 times the larger of their nearest-neighbour distances. A shell ends at the widest gap in their distances that begins within 1.35 times the shortest. σ² is in Å². The last column is the share of the two atoms' separate motion at 300 K that their moving together removes.

| Pair | Length (Å) | In the primitive cell | σ² at 20 K | σ² at 100 K | σ² at 200 K | σ² at 300 K | σ² at 450 K | σ² at 600 K | Correlation |
| --- | --- | --- | --- | --- | --- | --- | --- | --- | --- |
| Mn–O | 1.862 | 12 | 0.0024 | 0.0025 | 0.0026 | 0.0029 | 0.0037 | 0.0045 | 64% |
| Mn–O | 1.900 | 12 | 0.0026 | 0.0027 | 0.0029 | 0.0033 | 0.0042 | 0.0052 | 60% |
| Mn–O | 1.920 | 12 | 0.0027 | 0.0028 | 0.0030 | 0.0035 | 0.0044 | 0.0055 | 56% |
| Mn–O | 1.923 | 12 | 0.0026 | 0.0027 | 0.0029 | 0.0033 | 0.0042 | 0.0052 | 58% |
| Ni–O | 1.996 | 12 | 0.0029 | 0.0030 | 0.0034 | 0.0041 | 0.0054 | 0.0068 | 52% |
| Ni–O | 2.145 | 12 | 0.0040 | 0.0042 | 0.0053 | 0.0068 | 0.0094 | 0.0122 | 32% |
| Hg–O | 2.207 | 12 | 0.0026 | 0.0030 | 0.0038 | 0.0048 | 0.0065 | 0.0084 | 62% |
| Hg–O | 2.534 | 12 | 0.0039 | 0.0053 | 0.0079 | 0.0110 | 0.0157 | 0.0207 | 24% |

Where a shell is narrow, a measurement sees its thermal σ² and the static variance of its lengths added together. By kind, and split at any gap of over 0.2 Å, these are:

| Pair | Contacts in the primitive cell | Mean length (Å) | Static variance (Å²) | Thermal σ² at 20 K (Å²) | At 300 K | Range of lengths (Å) | Range of σ² at 300 K |
| --- | --- | --- | --- | --- | --- | --- | --- |
| Mn–O | 48 | 1.901 | 0.0006 | 0.0026 | 0.0033 | 1.862 to 1.923 | 0.0029 to 0.0035 |
| Ni–O | 24 | 2.071 | 0.0056 | 0.0034 | 0.0055 | 1.996 to 2.145 | 0.0041 to 0.0068 |
| Hg–O from 2.21 Å | 12 | 2.207 | 0.0000 | 0.0026 | 0.0048 | 2.207 to 2.207 | 0.0048 to 0.0048 |
| Hg–O from 2.53 Å | 12 | 2.534 | 0.0000 | 0.0039 | 0.0110 | 2.534 to 2.534 | 0.0110 to 0.0110 |

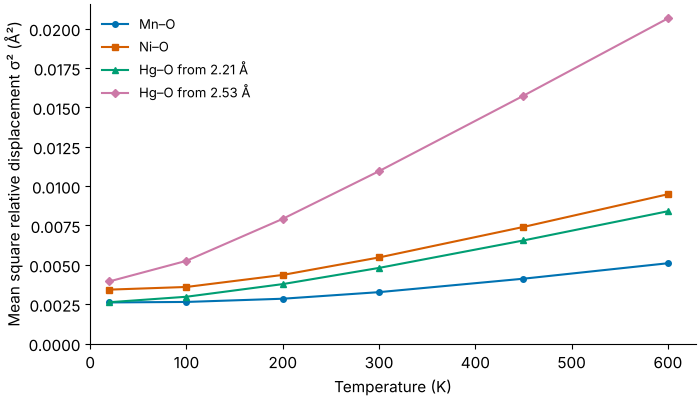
The mean σ² of each kind of near contact in S2. A stiff bond has a small value that rises slowly.

### Pair distribution

Every pair within 13.5 Å adds a Gaussian of variance σ² at its distance. With ρᵢⱼ(r) the pairs of two elements per Å and per atom, each counted from both of its atoms, ρ the atoms per Å³ and w an element's weight, G(r) = Σ wᵢ·wⱼ·ρᵢⱼ(r)/(⟨w⟩²·r) − 4πr·ρ. Here ρ = 1/10.442. For X-rays w is taken as the atomic number, and for neutrons it is the natural element's scattering length in pymatgen's table. That length is negative for Mn, whose pairs with the other elements give negative peaks. At 300 K, in 1/Å²:

| r (Å) | X-rays | neutrons |
| --- | --- | --- |
| 1.20 | −1.44 | −1.44 |
| 1.30 | −1.56 | −1.56 |
| 1.40 | −1.68 | −1.68 |
| 1.50 | −1.81 | −1.81 |
| 1.60 | −1.93 | −1.93 |
| 1.70 | −2.03 | −2.08 |
| 1.80 | −1.07 | −4.09 |
| 1.90 | 1.85 | −7.59 |
| 2.00 | −0.19 | 0.88 |
| 2.10 | −0.87 | 2.81 |
| 2.20 | 0.28 | 4.43 |
| 2.30 | −1.60 | −0.11 |
| 2.40 | −2.04 | −0.07 |
| 2.50 | −1.28 | 2.14 |
| 2.60 | −0.96 | 1.32 |
| 2.70 | −2.02 | 1.21 |
| 2.80 | −1.94 | 2.59 |
| 2.90 | 1.27 | 5.42 |
| 3.00 | 2.60 | 4.10 |
| 3.10 | 3.95 | 2.56 |
| 3.20 | 1.30 | 0.02 |
| 3.30 | −0.65 | −1.47 |
| 3.40 | 1.98 | −4.15 |
| 3.50 | 5.45 | −6.31 |
| 3.60 | 4.12 | −5.49 |
| 3.70 | 0.95 | −3.34 |
| 3.80 | −1.23 | −1.61 |
| 3.90 | −2.48 | −1.68 |
| 4.00 | −2.07 | −0.92 |
| 4.10 | −1.20 | −1.04 |
| 4.20 | −0.49 | −2.24 |
| 4.30 | −0.97 | −1.57 |
| 4.40 | −0.78 | 1.78 |
| 4.50 | −0.69 | 3.50 |
| 4.60 | −1.56 | 0.64 |
| 4.70 | −2.35 | −1.98 |
| 4.80 | −2.24 | −1.82 |
| 4.90 | 1.30 | 2.81 |
| 5.00 | 5.21 | 8.27 |
| 5.10 | 1.24 | 4.91 |
| 5.20 | −1.92 | 2.22 |
| 5.30 | −0.87 | 4.12 |
| 5.40 | −0.56 | 4.78 |
| 5.50 | −2.02 | 1.05 |
| 5.60 | −2.37 | −5.32 |
| 5.70 | −0.97 | −5.72 |
| 5.80 | 1.65 | −2.24 |
| 5.90 | 4.10 | −1.76 |
| 6.00 | 4.83 | −2.83 |
| 6.10 | 4.21 | −3.07 |
| 6.20 | 2.28 | −0.86 |
| 6.30 | 1.78 | 3.13 |
| 6.40 | 2.01 | 4.25 |
| 6.50 | 0.01 | 0.07 |
| 6.60 | −2.48 | −2.52 |
| 6.70 | −4.04 | −1.04 |
| 6.80 | −4.06 | 1.20 |
| 6.90 | −3.35 | 1.05 |
| 7.00 | −1.90 | −0.02 |
| 7.10 | −2.00 | −0.07 |
| 7.20 | −3.22 | 0.51 |
| 7.30 | −2.86 | 0.54 |
| 7.40 | −2.19 | 0.89 |
| 7.50 | −1.39 | 1.98 |
| 7.60 | 1.64 | 3.34 |
| 7.70 | 3.54 | 4.33 |
| 7.80 | 4.44 | 1.47 |
| 7.90 | 5.06 | −3.35 |
| 8.00 | 1.56 | −3.77 |

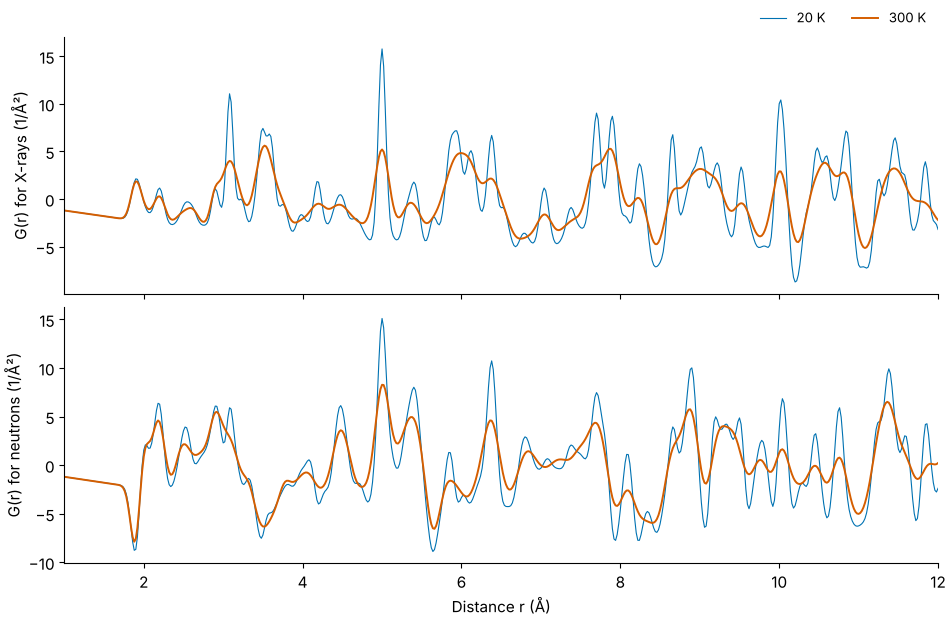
The reduced pair distribution function of S2 at 20 and 300 K, weighted for X-rays and for neutrons. The peaks' widths come from harmonic vibration alone, with no instrument's blur.

### Kinetic energies and isotopes

An atom's kinetic energy K is half of its share of every mode's energy, and its mean force constant is its mass times its mean square angular frequency. K exceeds the classical 3kT/2 by an amount that, when hot, goes as the force constant over the mass, so among one element's sites the stiffest draws the heavy isotopes most. Modes too soft to count elsewhere are given their classical energy here. For a nominal isotope one unit heavier than the element's mean mass m, whether or not it has one, ln β = (K/kT − 3/2)/(m + 1), to first order in the mass. For the first site below at 300 K that is (54.482/25.852 − 1.5)/(16.00 + 1) = 35.74×10⁻³. Between two phases at equilibrium the difference of their 1000 ln β is the vibrational part of the fractionation, per thousand. In the heaviest elements the nucleus's size matters more.

| Element | Atoms | Nearest neighbour (Å) | K at 20 K (meV) | K at 300 K | K at 600 K | Force constant (N/m) | 1000 ln β at 300 K | At 600 K |
| --- | --- | --- | --- | --- | --- | --- | --- | --- |
| O | 12 | 1.920 | 43.080 | 54.482 | 86.006 | 220 | 35.74 | 9.61 |
| O | 12 | 1.862 | 43.103 | 54.826 | 86.239 | 227 | 36.52 | 9.88 |
| Mn | 4 | 1.900 | 30.478 | 47.620 | 82.226 | 415 | 6.11 | 1.61 |
| Mn | 4 | 1.862 | 31.646 | 48.358 | 82.643 | 453 | 6.62 | 1.76 |
| Ni | 4 | 1.996 | 20.473 | 42.732 | 79.587 | 191 | 2.56 | 0.66 |
| Hg | 4 | 2.207 | 8.323 | 39.590 | 77.970 | 133 | 0.16 | 0.04 |

## Limits

The motion is harmonic, so the peaks are symmetric. These values have no error bar of their own. The potential has no spins, so magnetic order, its heat capacity and its coupling to the lattice are left out. No separate long-range electric term is added to the phonons, so the splitting of longitudinal from transverse optical modes is missing at Γ and rough near it. Neutrons are strongly absorbed by natural Hg, and that absorption is left out.
